# Growing a film: the amorphous limit and substrates: Tl4Bi3Sb13, polymorph F2

Tl4Bi3Sb13 is treated as an alloy, with no charges.

Five copies of S1, of 120 atoms each, were melted in the learned potential at 1200 K, which is superheated and no melting point, and held there for 8 ps. Each liquid was relaxed as it stood, and also cooled from 900 to 240 K at 20.6 K/ps and then relaxed.

To melt it, the crystal was expanded and heated in steps. The slowest element's mean square displacement in each step, as the median of the five, and then in each held liquid over its second half:
```
1200 K  6.02 Å²
in the liquids: 12.8 7.8 12.0 13.6 12.0 Å²
```

Energies in meV/atom at 0 K. Strongest Bragg peak (S1 has 1.00; above 0.5 not counted as a glass).
```
melt  quench   E - E(S1)  V/V(S1)  Bragg peak
   1  at once      +91.4     1.01        0.13
   2  at once      +98.3     1.01        0.12
   3  at once      +91.6     1.01        0.16
   4  at once      +93.0     1.01        0.13
   5  at once      +89.2     1.01        0.12
   1  cooled       +80.9     1.00        0.18
   2  cooled       +75.5     1.00        0.24
   3  cooled       +82.9     1.00        0.14
   4  cooled       +85.9     1.00        0.18
   5  cooled       +89.7     1.00        0.12
at once: 5 glasses, lowest +89.2, mean +92.7, standard deviation 3.4
cooled: 5 glasses, lowest +75.5, mean +83.0, standard deviation 5.3
```

The samples are small and were cooled in picoseconds, so a real amorphous film would lie lower, and the limit is an upper bound. The standard deviation is between melts, and leaves out the error of the potential. Only lattices were compared, with nothing calculated of the interface or of reactions at it. Matches in large cells often arise by chance.

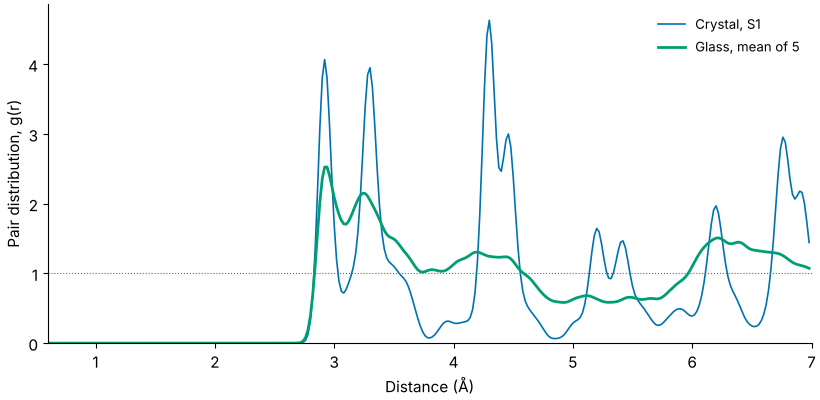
The pair distribution of all atoms in S1 and in the cooled glasses, broadened by 0.05 Å.

Each close polymorph's matches follow. Planes are indexed in the conventional cell on the first line, and a positive strain stretches the film.

```
F2: Cm, a b c 22.410 4.354 39.612, angles 90.0 99.4 90.0, from DFT, at this ordering's positions with shared sites taken as one
substrate  face        film plane  cells, film:substrate  area (Å²)  film's strains (%)
BaF2       (1 1 1)     (0 0 1)                       1:3       49.4  +1.09 +0.14
Cu         (1 1 1)     (0 0 1)                       1:9       49.4  +1.12 +0.17
KCl        (0 0 1)     (0 0 1)                       2:5       97.0  +1.19 -1.71
substrates that match: 3 of 29
```

```
S6: P-1, a b c 6.355 6.380 15.459, angles 87.6 88.0 86.7, from DFT, at this ordering's positions with shared sites taken as one
substrate  face        film plane  cells, film:substrate  area (Å²)  film's strains (%)
ZnO        (0 0 0 1)   (0 1 1)                      1:12      108.5  +2.33 +1.24
AlN        (0 0 0 1)   (0 1 1)                      1:12      100.0  -1.77 -2.82
MgF2       (1 1 0)     (1 0 0)                       1:5       98.4  +2.83 -2.84
substrates that match: 3 of 29
```

```
F1-1: P1, a b c 8.737 9.273 15.461, angles 86.9 89.6 89.8, from DFT
substrates that match: 0 of 29
```

```
F3: P-1, a b c 6.397 8.657 11.820, angles 79.9 76.7 88.2, from DFT, at this ordering's positions with shared sites taken as one
substrate  face        film plane  cells, film:substrate  area (Å²)  film's strains (%)
LiF        (0 0 1)     (0 1 0)                       1:9       71.2  -0.97 -2.33
Si         (0 0 1)     (1 0 1)                       1:7      103.4  +1.02 -0.94
GaP        (0 0 1)     (1 0 1)                       1:7      103.5  +1.10 -0.85
CaF2       (0 0 1)     (1 0 1)                       1:7      102.5  +0.61 -1.33
Cu         (1 1 1)     (0 0 1)                      2:20      109.8  +1.55 -2.33
SrTiO3     (0 0 1)     (1 0 1)                       1:7      106.3  +2.44 +0.46
substrates that match: 8 of 29, the first 6 shown
```

```
F2-17: Cm, a b c 22.259 4.298 38.754, angles 90.0 100.1 90.0, from the potential
substrate  face        film plane  cells, film:substrate  area (Å²)  film's strains (%)
BaF2       (1 1 1)     (0 0 1)                       1:3       49.2  +1.59 +1.26
Cu         (1 1 1)     (0 0 1)                       1:9       50.3  +2.75 +2.42
KCl        (0 0 1)     (0 0 1)                       2:5       96.8  +2.40 -1.14
substrates that match: 3 of 29
```

Those substrates' conventional cells, in Å, as relaxed in r²SCAN+rVV10:
```
BaF2     Fm-3m     6.166 6.166 6.166
Cu       Fm-3m     3.561 3.561 3.561
KCl      Fm-3m     6.230 6.230 6.230
ZnO      P6_3mc    3.231 3.231 5.201
AlN      P6_3mc    3.101 3.101 4.969
MgF2     P4_2/mnm  4.595 4.595 3.030
LiF      Fm-3m     3.977 3.977 3.977
Si       Fd-3m     5.434 5.434 5.434
GaP      F-43m     5.439 5.439 5.439
CaF2     Fm-3m     5.413 5.413 5.413
SrTiO3   Pm-3m     3.897 3.897 3.897
```

Those substrates' conventional cells, in Å, as relaxed in the learned potential:
```
BaF2     Fm-3m     6.155 6.155 6.155
Cu       Fm-3m     3.594 3.594 3.594
KCl      Fm-3m     6.224 6.224 6.224
```
